# Thermal conductivity of the lattice: Ga2Ir3Pb3O12, polymorph F1

The DFT runs are in VASP (r²SCAN+rVV10).

The nominal charges in Ga2Ir3Pb3O12 are Ga +3, Ir +4, Pb +2 and O -2.

The phonons here are calculated in the learned interatomic potential that was used for the structure search.

Phonons carry heat in two ways. Each mode travels as a particle until it is scattered, which gives κ = Σ c·v·v·τ/V from its heat capacity c, group velocity v and lifetime τ. Where branches lie closer together than their widths, heat also passes between them like a wave. That second part, the coherence, comes from the terms of the Green–Kubo formula that join two different branches at one wave vector, each weighted by a Lorentzian of their difference in frequency with the sum of their widths. It is negligible in simple crystals, but its share grows with temperature, and it can dominate in large or soft cells. Both need the modes' widths, and so the cubic part of the energy.

Polymorph F1's values are those of ordering F1-1 (P1, 20 atoms) alone. It stands for 100% of the weight at 300 K, which is its own and that of any other orderings that weren't calculated and are assigned to it. It is periodic, so disorder among the sites isn't included.

## Polymorph F1

The structure (20 atoms in the primitive cell) is at rest in the potential, and its harmonic constants come from a supercell of 3440 atoms.

### How anharmonic it is

Six supercells were drawn at each temperature from the harmonic phonons' own distribution of displacements, with zero-point motion and without modes under 0.3 THz. The measure is the rms of the force that the harmonic constants miss, over the rms of the whole force. The test's supercell is smaller than the phonons', and has harmonic constants of its own. Perturbation theory is taken here to be rough where that passes 0.4.

| T (K) | All atoms | O | Ga | Ir | Pb |
| --- | --- | --- | --- | --- | --- |
| 100 | 0.163 | 0.154 | 0.240 | 0.151 | 0.199 |
| 300 | 0.211 | 0.206 | 0.274 | 0.183 | 0.249 |
| 600 | 0.273 | 0.269 | 0.367 | 0.207 | 0.350 |

### Third-order force constants

Each atom of the primitive cell was moved by ±0.03 Å along each axis, together with each atom within 4.91 Å of it, in a supercell of 160 atoms. That took 28,152 supercells. From the force F on a third atom, Φ = −[F(+,+) − F(+,−) − F(−,+) + F(−,−)]/(4h²), where h is the step. The constants were kept for the 14,828 ordered sets of three atoms, the first in the primitive cell, that all lie within that range of one another. They should not depend on the order of the three, and averaging over the orders changed them by 0.69%. They should also sum to zero over any one atom, since moving the whole crystal costs nothing. The cut-off breaks that rule slightly, and restoring it changed them by 2.99%.

### Widths

A mode decays into two others, or merges with one, at a rate given by the golden rule, and its width is that rate over 2π. The sum runs over a mesh of 336 wave vectors, of which 170 are distinct, with tetrahedra for the conservation of energy. Natural isotopes add a width that doesn't depend on temperature. Widths here are full widths in THz, and a lifetime is τ = 1/(2π × width). These are the optical modes at Γ. The rule fails for a mode that is wider than its frequency, and overstates the isotopes' width in a flat branch. No separate long-range electric term is added to the phonons, so the splitting of longitudinal from transverse optical modes is missing at Γ and rough near it.

| Mode | THz | Width at 100 K | 300 K | 600 K | From isotopes | Lifetime at 300 K (ps) |
| --- | --- | --- | --- | --- | --- | --- |
| 4 | 2.05 | 0.0079 | 0.0323 | 0.0678 | 0.0001 | 4.91 |
| 5 | 2.29 | 0.0077 | 0.0361 | 0.0784 | 0.0001 | 4.39 |
| 6 | 2.54 | 0.0039 | 0.0185 | 0.0398 | 0.0001 | 8.56 |
| 7 | 2.69 | 0.0048 | 0.0222 | 0.0476 | 0.0001 | 7.14 |
| 8 | 2.96 | 0.0061 | 0.0294 | 0.0634 | 0.0000 | 5.41 |
| 9 | 3.26 | 0.0059 | 0.0298 | 0.0651 | 0.0001 | 5.32 |
| 10 | 3.48 | 0.0108 | 0.0485 | 0.1041 | 0.0003 | 3.26 |
| 11 | 3.66 | 0.0078 | 0.0349 | 0.0747 | 0.0003 | 4.52 |
| 12 | 3.91 | 0.0110 | 0.0406 | 0.0847 | 0.0003 | 3.89 |
| 13 | 4.25 | 0.0246 | 0.0991 | 0.2098 | 0.0013 | 1.58 |
| 14 | 4.40 | 0.0226 | 0.0926 | 0.1959 | 0.0007 | 1.71 |
| 15 | 5.00 | 0.0159 | 0.0661 | 0.1407 | 0.0003 | 2.40 |
| 16 | 5.27 | 0.0136 | 0.0671 | 0.1468 | 0.0012 | 2.33 |
| 17 | 5.58 | 0.0267 | 0.0988 | 0.2073 | 0.0004 | 1.60 |
| 18 | 5.72 | 0.0206 | 0.0762 | 0.1596 | 0.0006 | 2.07 |
| 19 | 5.86 | 0.0154 | 0.0599 | 0.1275 | 0.0011 | 2.61 |
| 20 | 5.94 | 0.0184 | 0.0734 | 0.1571 | 0.0038 | 2.06 |
| 21 | 6.66 | 0.0454 | 0.1656 | 0.3473 | 0.0005 | 0.958 |
| 22 | 6.96 | 0.0231 | 0.0938 | 0.2004 | 0.0013 | 1.67 |
| 23 | 7.14 | 0.0318 | 0.1403 | 0.3035 | 0.0037 | 1.10 |
| 24 | 7.42 | 0.0487 | 0.1895 | 0.4012 | 0.0084 | 0.804 |
| 25 | 7.73 | 0.0402 | 0.1794 | 0.3927 | 0.0047 | 0.864 |
| 26 | 8.25 | 0.0735 | 0.3082 | 0.6630 | 0.0012 | 0.514 |
| 27 | 8.77 | 0.0433 | 0.1671 | 0.3551 | 0.0021 | 0.941 |
| 28 | 9.28 | 0.0505 | 0.1936 | 0.4135 | 0.0007 | 0.819 |
| 29 | 9.42 | 0.0492 | 0.1736 | 0.3655 | 0.0056 | 0.888 |
| 30 | 9.74 | 0.0641 | 0.2021 | 0.4163 | 0.0015 | 0.782 |
| 31 | 10.58 | 0.1052 | 0.2928 | 0.5925 | 0.0016 | 0.541 |
| 32 | 10.93 | 0.0444 | 0.1380 | 0.2831 | 0.0017 | 1.14 |
| 33 | 11.13 | 0.0869 | 0.2377 | 0.4801 | 0.0029 | 0.661 |
| 34 | 11.78 | 0.0668 | 0.1913 | 0.3928 | 0.0017 | 0.825 |
| 35 | 11.81 | 0.0881 | 0.2359 | 0.4756 | 0.0013 | 0.671 |
| 36 | 11.97 | 0.0849 | 0.2234 | 0.4465 | 0.0019 | 0.706 |
| 37 | 12.03 | 0.0676 | 0.1915 | 0.3884 | 0.0016 | 0.824 |
| 38 | 12.20 | 0.0665 | 0.1819 | 0.3673 | 0.0014 | 0.868 |
| 39 | 12.96 | 0.1238 | 0.3089 | 0.6136 | 0.0013 | 0.513 |
| 40 | 13.35 | 0.1029 | 0.2550 | 0.5046 | 0.0018 | 0.620 |
| 41 | 13.52 | 0.1350 | 0.3305 | 0.6538 | 0.0013 | 0.480 |
| 42 | 14.25 | 0.1079 | 0.2746 | 0.5458 | 0.0026 | 0.574 |
| 43 | 14.30 | 0.0999 | 0.2531 | 0.5065 | 0.0024 | 0.623 |
| 44 | 14.79 | 0.1374 | 0.2919 | 0.5608 | 0.0030 | 0.540 |
| 45 | 15.16 | 0.0715 | 0.1703 | 0.3338 | 0.0051 | 0.907 |
| 46 | 15.34 | 0.1334 | 0.2866 | 0.5515 | 0.0041 | 0.547 |
| 47 | 16.13 | 0.0745 | 0.1803 | 0.3535 | 0.0074 | 0.848 |
| 48 | 16.24 | 0.0925 | 0.2147 | 0.4178 | 0.0121 | 0.702 |
| 49 | 16.52 | 0.0987 | 0.2054 | 0.3921 | 0.0030 | 0.764 |
| 50 | 16.66 | 0.1563 | 0.3140 | 0.5944 | 0.0033 | 0.502 |
| 51 | 17.49 | 0.1167 | 0.2384 | 0.4512 | 0.0050 | 0.654 |
| 52 | 17.85 | 0.0939 | 0.1804 | 0.3367 | 0.0080 | 0.845 |
| 53 | 18.18 | 0.1177 | 0.2253 | 0.4200 | 0.0112 | 0.673 |
| 54 | 18.43 | 0.1080 | 0.2099 | 0.3931 | 0.0000 | 0.758 |
| 55 | 18.69 | 0.1170 | 0.2141 | 0.3945 | 0.0143 | 0.697 |
| 56 | 19.09 | 0.2004 | 0.3614 | 0.6637 | 0.0049 | 0.435 |
| 57 | 19.39 | 0.0752 | 0.1356 | 0.2484 | 0.0413 | 0.900 |
| 58 | 20.59 | 0.1709 | 0.3038 | 0.5536 | 0.0229 | 0.487 |
| 59 | 21.54 | 0.2052 | 0.3278 | 0.5798 | 0.0789 | 0.391 |
| 60 | 22.84 | 0.1017 | 0.1632 | 0.2878 | 0.0011 | 0.969 |

Over the whole mesh at 300 K, with the branches numbered by frequency and the means weighted by heat capacity:

| Branch | Mean THz | Heat capacity (kJ/(m³ K)) | Mean speed (km/s) | Mean width (THz) | Particle conductivity (mW/(m K)) |
| --- | --- | --- | --- | --- | --- |
| 1 | 1.57 | 56.8 | 1.210 | 0.0169 | 761.7 |
| 2 | 1.73 | 56.8 | 1.294 | 0.0163 | 1144.4 |
| 3 | 2.05 | 56.6 | 0.806 | 0.0243 | 577.0 |
| 4 | 2.25 | 56.7 | 0.432 | 0.0271 | 39.8 |
| 5 | 2.44 | 56.6 | 0.484 | 0.0295 | 34.6 |
| 6 | 2.66 | 56.5 | 0.557 | 0.0244 | 54.7 |
| 7 | 2.87 | 56.3 | 0.542 | 0.0286 | 39.1 |
| 8 | 3.11 | 56.2 | 0.683 | 0.0298 | 56.3 |
| 9 | 3.36 | 56.0 | 0.819 | 0.0328 | 82.8 |
| 10 | 3.60 | 55.8 | 0.623 | 0.0421 | 34.5 |
| 11 | 3.79 | 55.6 | 0.558 | 0.0473 | 23.7 |
| 12 | 3.96 | 55.4 | 0.595 | 0.0523 | 24.4 |
| 13 | 4.21 | 55.2 | 0.563 | 0.0698 | 17.5 |
| 14 | 4.46 | 55.0 | 0.592 | 0.0709 | 17.9 |
| 15 | 4.73 | 54.7 | 0.563 | 0.0725 | 15.7 |
| 16 | 5.04 | 54.3 | 0.799 | 0.0717 | 34.3 |
| 17 | 5.32 | 54.0 | 0.698 | 0.0763 | 22.8 |
| 18 | 5.54 | 53.7 | 0.624 | 0.0816 | 16.3 |
| 19 | 5.83 | 53.3 | 0.510 | 0.0892 | 10.9 |
| 20 | 6.02 | 53.1 | 0.402 | 0.1043 | 6.1 |
| 21 | 6.36 | 52.6 | 0.627 | 0.1483 | 9.1 |
| 22 | 6.71 | 52.1 | 0.589 | 0.1298 | 9.0 |
| 23 | 7.00 | 51.7 | 0.456 | 0.1637 | 4.3 |
| 24 | 7.36 | 51.1 | 0.378 | 0.1568 | 3.3 |
| 25 | 7.60 | 50.8 | 0.480 | 0.1810 | 4.6 |
| 26 | 8.31 | 49.6 | 0.986 | 0.2401 | 12.9 |
| 27 | 8.78 | 48.8 | 0.645 | 0.2141 | 7.5 |
| 28 | 9.11 | 48.2 | 0.894 | 0.2065 | 13.2 |
| 29 | 9.47 | 47.5 | 0.578 | 0.1841 | 7.2 |
| 30 | 9.86 | 46.8 | 1.007 | 0.1810 | 18.2 |
| 31 | 10.47 | 45.6 | 0.709 | 0.2675 | 6.0 |
| 32 | 10.82 | 44.9 | 0.759 | 0.2410 | 7.3 |
| 33 | 11.05 | 44.5 | 0.573 | 0.2376 | 4.2 |
| 34 | 11.31 | 44.0 | 0.742 | 0.2307 | 6.8 |
| 35 | 11.59 | 43.4 | 0.635 | 0.2223 | 5.0 |
| 36 | 11.88 | 42.8 | 0.637 | 0.2178 | 4.8 |
| 37 | 12.11 | 42.3 | 0.556 | 0.2120 | 4.0 |
| 38 | 12.49 | 41.5 | 0.645 | 0.2416 | 4.7 |
| 39 | 12.85 | 40.8 | 0.586 | 0.2918 | 3.1 |
| 40 | 13.28 | 39.9 | 0.613 | 0.2914 | 3.3 |
| 41 | 13.63 | 39.1 | 0.670 | 0.2836 | 4.2 |
| 42 | 13.93 | 38.5 | 0.675 | 0.2674 | 4.2 |
| 43 | 14.34 | 37.6 | 0.809 | 0.2474 | 6.5 |
| 44 | 14.69 | 36.9 | 0.758 | 0.2341 | 6.0 |
| 45 | 15.10 | 36.0 | 0.565 | 0.2737 | 3.0 |
| 46 | 15.38 | 35.4 | 0.566 | 0.2437 | 3.0 |
| 47 | 15.95 | 34.2 | 0.680 | 0.2231 | 4.6 |
| 48 | 16.32 | 33.4 | 0.445 | 0.2571 | 1.7 |
| 49 | 16.70 | 32.6 | 0.425 | 0.2660 | 1.5 |
| 50 | 17.01 | 32.0 | 0.561 | 0.2430 | 2.6 |
| 51 | 17.47 | 31.0 | 0.473 | 0.2163 | 2.0 |
| 52 | 17.87 | 30.2 | 0.547 | 0.2307 | 2.6 |
| 53 | 18.19 | 29.6 | 0.630 | 0.2486 | 3.1 |
| 54 | 18.60 | 28.7 | 0.370 | 0.2173 | 1.2 |
| 55 | 18.84 | 28.3 | 0.526 | 0.2408 | 2.0 |
| 56 | 19.21 | 27.6 | 0.556 | 0.2309 | 2.3 |
| 57 | 19.44 | 27.1 | 0.636 | 0.2900 | 2.4 |
| 58 | 20.55 | 25.0 | 0.316 | 0.3064 | 0.5 |
| 59 | 21.61 | 23.0 | 0.293 | 0.3823 | 0.3 |
| 60 | 22.65 | 21.2 | 0.560 | 0.2199 | 2.0 |

The heat capacity comes to 2.67 MJ/(m³ K), and the last column to 3.21 W/(m K). The mean mode moves at 0.64 km/s and has a width of 0.15 THz, against a mean spacing between branches of 22.84/60 = 0.38 THz. Weighted by the particle conductivity, the median speed is 2.35 km/s, the median lifetime 21 ps and the median mean free path 62 nm.

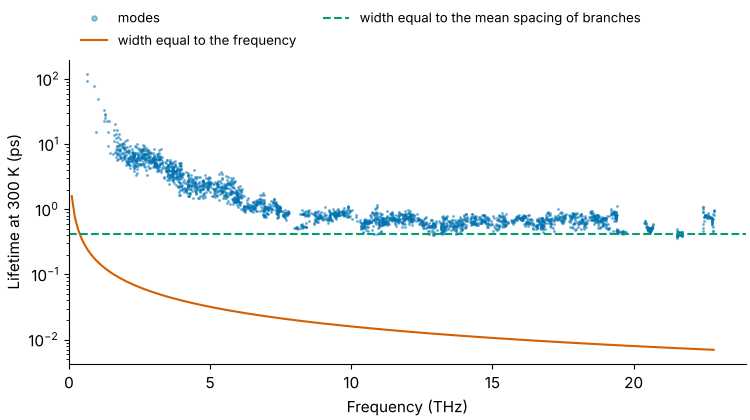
The lifetimes at 300 K of 2,500 modes of F1, picked at random from the mesh's distinct wave vectors. Modes below the dashed line overlap their neighbours, as do some above it where branches crowd. Below the solid line a mode would hardly oscillate, and none of those drawn lies there.

### The conductivity

Conductivities are in W/(m K). x, y and z are the Cartesian axes in which the conventional cell's unit vectors are a = (1.000, 0.000, 0.000), b = (−0.259, 0.966, 0.000), c = (−0.063, −0.518, 0.853).

| T (K) | xx | yy | zz | yz | xz | xy | Mean as particles | Mean between branches | Mean in total | Width ÷ frequency, capped at 100%, mean by heat capacity |
| --- | --- | --- | --- | --- | --- | --- | --- | --- | --- | --- |
| 50 | 35.710 | 37.952 | 42.367 | 0.313 | −4.958 | −6.508 | 38.671 | 0.005 | 38.676 | 0.1% |
| 100 | 11.872 | 12.503 | 13.788 | 0.175 | −1.400 | −2.088 | 12.680 | 0.041 | 12.721 | 0.4% |
| 150 | 6.948 | 7.353 | 8.045 | 0.149 | −0.782 | −1.216 | 7.343 | 0.105 | 7.449 | 0.7% |
| 200 | 4.938 | 5.256 | 5.728 | 0.136 | −0.542 | −0.863 | 5.133 | 0.175 | 5.308 | 1.0% |
| 300 | 3.233 | 3.473 | 3.782 | 0.122 | −0.343 | −0.567 | 3.209 | 0.287 | 3.496 | 1.6% |
| 400 | 2.491 | 2.693 | 2.940 | 0.114 | −0.257 | −0.438 | 2.344 | 0.363 | 2.708 | 2.2% |
| 500 | 2.077 | 2.256 | 2.471 | 0.108 | −0.209 | −0.365 | 1.852 | 0.416 | 2.268 | 2.8% |
| 600 | 1.814 | 1.976 | 2.171 | 0.103 | −0.177 | −0.318 | 1.532 | 0.455 | 1.987 | 3.3% |
| 750 | 1.560 | 1.704 | 1.880 | 0.097 | −0.146 | −0.271 | 1.219 | 0.496 | 1.715 | 4.1% |
| 900 | 1.395 | 1.526 | 1.689 | 0.091 | −0.124 | −0.239 | 1.012 | 0.525 | 1.537 | 5.0% |

At 300 K the principal values are 2.74, 3.56 and 4.19, and the terms between branches give 8% of the mean. From 300 to 600 K the mean goes as T to the power −0.82, where particles with a classical heat capacity would give −1. The value at 50 K hangs on few modes, and is the least sure.

With the heat capacity C, the mean conductivity gives the diffusivity κ/C, which sets how fast a change of temperature spreads, and the effusivity √(κC), which sets how much heat a surface takes up.

| T (K) | κ (W/(m K)) | C (MJ/(m³ K)) | Diffusivity (mm²/s) | Effusivity (W √s/(m² K)) |
| --- | --- | --- | --- | --- |
| 100 | 12.7 | 1.16 | 11.0 | 3840 |
| 300 | 3.50 | 2.67 | 1.31 | 3050 |
| 600 | 1.99 | 3.20 | 0.621 | 2520 |

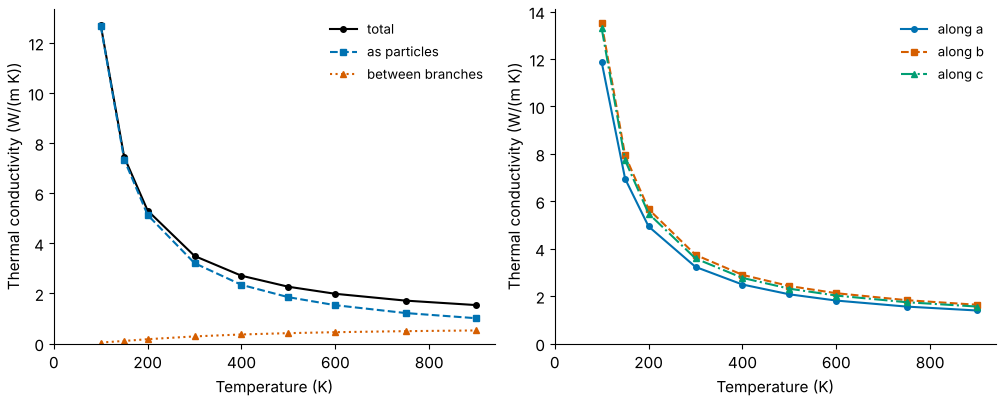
The lattice's thermal conductivity of F1, from the first run (on a mesh, with Lorentzian lines), as the mean over directions with its two parts (left), and in total along the conventional cell's axes (right).

### Which phonons carry it

| Frequency (THz) | Particle conductivity at 300 K (mW/(m K)) |
| --- | --- |
| 0.00 to 1.14 | 995.9 |
| 1.14 to 2.28 | 1522.1 |
| 2.28 to 3.43 | 254.2 |
| 3.43 to 4.57 | 134.6 |
| 4.57 to 5.71 | 91.4 |
| 5.71 to 6.85 | 33.8 |
| 6.85 to 7.99 | 12.8 |
| 7.99 to 9.14 | 26.9 |
| 9.14 to 10.28 | 32.0 |
| 10.28 to 11.42 | 22.9 |
| 11.42 to 12.56 | 18.7 |
| 12.56 to 13.70 | 11.0 |
| 13.70 to 14.85 | 17.1 |
| 14.85 to 15.99 | 9.4 |
| 15.99 to 17.13 | 7.4 |
| 17.13 to 18.27 | 7.3 |
| 18.27 to 19.41 | 6.9 |
| 19.41 to 20.56 | 1.9 |
| 20.56 to 21.70 | 0.5 |
| 21.70 to 22.84 | 2.1 |

| Mean free path up to (nm) | Share of the particle conductivity |
| --- | --- |
| 0.48 | 1.4% |
| 0.96 | 4.8% |
| 1.9 | 9.1% |
| 3.9 | 15.1% |
| 7.7 | 22.2% |
| 15 | 28.2% |
| 31 | 38.0% |
| 62 | 49.6% |
| 124 | 74.6% |
| 247 | 94.4% |

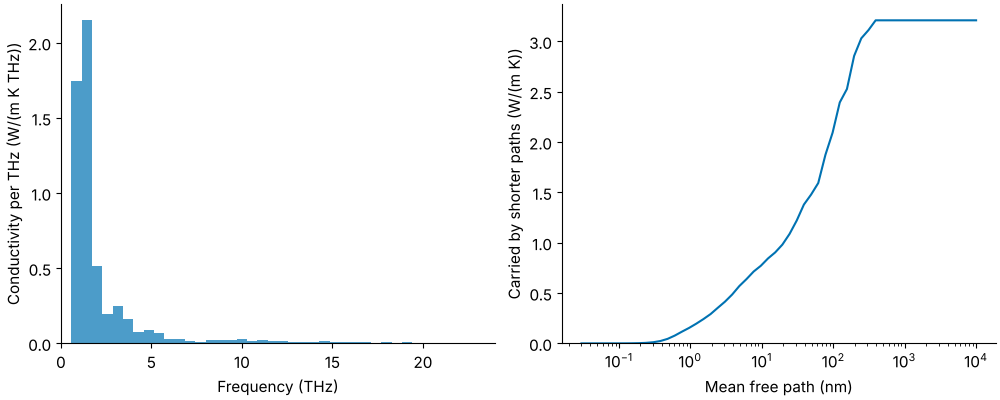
Which phonons of F1 carry the particle part of the conductivity at 300 K, by frequency (left) and accumulated over mean free path (right). Half of it comes from under 1.4 THz, and half from paths shorter than 62 nm.

Walls a distance L apart add a rate of about v/L to each mode. This is the mean conductivity with them, taking the terms between branches as unchanged, beside that of an isotopically pure crystal.

| T (K) | Large crystal | L = 10 nm | L = 30 nm | L = 100 nm | L = 1,000 nm | No isotopes |
| --- | --- | --- | --- | --- | --- | --- |
| 100 | 12.7 | 1.35 | 2.55 | 4.53 | 9.56 | 12.8 |
| 300 | 3.50 | 1.23 | 1.73 | 2.37 | 3.26 | 3.50 |
| 600 | 1.99 | 1.09 | 1.35 | 1.65 | 1.93 | 1.99 |

### Convergence

At 300 K, as means over directions in W/(m K):

| Run | Wave vectors | Range of the constants (Å) | As particles | Between branches | Total |
| --- | --- | --- | --- | --- | --- |
| Main | 336 | 4.91 | 3.209 | 0.287 | 3.496 |
| Coarser mesh | 125 | 4.91 | 2.837 | 0.285 | 3.122 |
| Coarser mesh and shorter range | 125 | 4.03 | 2.778 | 0.284 | 3.062 |

The bar below also uses the test against r²SCAN+rVV10 that was made for the thermal expansion, in which the potential's harmonic forces were 1.00 times DFT's, and its anharmonic ones 0.97 times.

The runs' differences give an error bar on the mean at 300 K. Where the finer mesh gives more, what a mesh misses is taken to go as its spacing. The particle part goes as the harmonic constants to the power 3.5, over the square of the cubic ones, and the coherence roughly as the root of the harmonic ones. Scaling each set to match DFT's forces gives the last two rows.

| Source | Arithmetic | Change (W/(m K)) |
| --- | --- | --- |
| Mesh, carried on to an endless one | (3.496 − 3.122)/(∛(336/125) − 1) | 0.958 |
| Range of the constants | 3.062 − 3.122 | −0.060 |
| The potential against DFT, in the particle part | 3.209 × (0.97²/1.00^3.5 − 1) | −0.190 |
| The potential against DFT, in the coherence | 0.287 × (1/√1.00 − 1) | 0.000 |

The root of the sum of their squares is 0.979 W/(m K).

A finite mesh misses the longest sound waves, and relaxation times treat collisions that keep the crystal momentum as if they resisted the flow. Both tend to make the value too low, and leaving out four-phonon scattering and defects makes it too high.

## The polymorph's values

At 300 K the mean is 3.5 ± 1.0 W/(m K). That bar is the mean's alone, and covers the mesh and the range of the third-order constants, and the potential's difference from DFT. It doesn't cover the harmonic supercell's size, four-phonon scattering, the shift of frequencies with temperature or defects, which may matter more.

At 300 K F1 conducts 3.23, 3.74 and 3.59 W/(m K) along its conventional axes a, b and c. Half of its particle part comes from mean free paths under 62 nm, and grains of 30 nm would bring the mean down to 1.73 W/(m K).

In F1 a coarser mesh changes the value at 300 K by −11%, so it isn't converged to better than that. This is the lattice's part alone. If it is a metal, as in the DFT that relaxed it, the electrons carry heat too and scatter the phonons, and both are left out. The potential has no spins, so magnetic order, its heat capacity and its coupling to the lattice are left out. No separate long-range electric term is added to the phonons, so the splitting of longitudinal from transverse optical modes is missing at Γ and rough near it. The values are for a perfect crystal, and assume that the phase survives at each temperature.


